# Thermal expansion and heat capacity: Ta3Al5Te12N2, polymorph S1

The nominal charges in Ta3Al5Te12N2 are Ta +5, Al +3, Te -2 and N -3.

The phonons here are calculated in the learned interatomic potential that was used for the structure search.

A harmonic crystal doesn't expand. A real one does because its frequencies change with strain, so that straining it can lower the phonons' free energy at the cost of some elastic energy. Two routes are taken. The first expands to first order about the static structure, which gives every direction. The second finds the least of the free energy over several volumes, which also gives the bulk modulus against temperature, but it keeps the static shape of the cell at each volume. Neither includes the change of frequency that the phonons' own amplitudes bring.

## Polymorph S1

The structure (P1, 44 atoms) was taken from DFT and relaxed again in the learned potential, since phonons need a structure at rest in the forces that are used. Its volume went from 29.836 to 29.126 Å³ per atom, a change of −2.4%, and the furthest that an atom moved within the cell was 0.051 Å. The conventional cell is then a = 7.841, b = 10.590 and c = 15.635 Å, with α = 96.9°, β = 93.8° and γ = 94.3°.

The force constants come from moving each of the 44 atoms of the primitive cell by ±0.02 Å along three axes, in a supercell of 1452 atoms whose shortest repeat is 37.1 Å. On a mesh of 10×8×6 wave vectors, which avoids Γ, the frequencies reach 28.25 THz and average 5.93 THz. The lowest is 0.09 THz, so none is imaginary.

The mesh's modes are spread as follows, per atom of the crystal. Each mode is divided among the elements by their shares of its kinetic energy.

| Frequency (THz) | All | N | Al | Te | Ta |
| --- | --- | --- | --- | --- | --- |
| 0.00 to 0.94 | 0.0887 | 0.0009 | 0.0049 | 0.0678 | 0.0152 |
| 0.94 to 1.88 | 0.3742 | 0.0023 | 0.0193 | 0.3132 | 0.0394 |
| 1.88 to 2.83 | 0.4899 | 0.0047 | 0.0343 | 0.3976 | 0.0533 |
| 2.83 to 3.77 | 0.4659 | 0.0027 | 0.0164 | 0.3802 | 0.0666 |
| 3.77 to 4.71 | 0.2858 | 0.0008 | 0.0026 | 0.2232 | 0.0593 |
| 4.71 to 5.65 | 0.2273 | 0.0011 | 0.0014 | 0.1171 | 0.1075 |
| 5.65 to 6.59 | 0.1591 | 0.0184 | 0.0381 | 0.0509 | 0.0516 |
| 6.59 to 7.53 | 0.0909 | 0.0184 | 0.0373 | 0.0252 | 0.0100 |
| 7.53 to 8.48 | 0.0944 | 0.0097 | 0.0703 | 0.0143 | 0.0001 |
| 8.48 to 9.42 | 0.1679 | 0.0226 | 0.1238 | 0.0199 | 0.0017 |
| 9.42 to 10.36 | 0.1695 | 0.0056 | 0.1475 | 0.0161 | 0.0003 |
| 10.36 to 11.30 | 0.1559 | 0.0275 | 0.1166 | 0.0102 | 0.0016 |
| 11.30 to 12.24 | 0.0032 | 0.0001 | 0.0030 | 0.0002 | 0.0000 |
| 15.07 to 16.01 | 0.0227 | 0.0001 | 0.0224 | 0.0002 | 0.0000 |
| 16.01 to 16.95 | 0.0227 | 0.0001 | 0.0224 | 0.0002 | 0.0000 |
| 16.95 to 17.90 | 0.0227 | 0.0220 | 0.0000 | 0.0000 | 0.0007 |
| 17.90 to 18.84 | 0.0227 | 0.0222 | 0.0000 | 0.0000 | 0.0005 |
| 19.78 to 20.72 | 0.0182 | 0.0176 | 0.0000 | 0.0000 | 0.0006 |
| 20.72 to 21.66 | 0.0273 | 0.0264 | 0.0000 | 0.0000 | 0.0008 |
| 23.55 to 24.49 | 0.0455 | 0.0333 | 0.0122 | 0.0000 | 0.0000 |
| 27.31 to 28.26 | 0.0455 | 0.0362 | 0.0092 | 0.0000 | 0.0000 |

### Heat capacity and entropy

With x = hν/kT, a mode adds k·x²eˣ/(eˣ − 1)² to the heat capacity, k[x/(eˣ − 1) − ln(1 − e⁻ˣ)] to the entropy, and hν/2 + kT ln(1 − e⁻ˣ) to the free energy. These are averaged over the mesh, and given per atom. The mean square frequency is 64.01 THz², which corresponds to a Debye temperature of (h/k)·√(5⟨ν²⟩/3) = 496 K.

| T (K) | Free energy (meV) | Energy (meV) | Entropy (k) | Cv (k) | Cv (J/(g K)) |
| --- | --- | --- | --- | --- | --- |
| 0 | 36.79 | 36.79 | 0.0000 | 0.0000 | 0.0000 |
| 30 | 36.54 | 37.33 | 0.3081 | 0.5851 | 0.0478 |
| 40 | 36.18 | 37.96 | 0.5145 | 0.8578 | 0.0701 |
| 50 | 35.65 | 38.80 | 0.7320 | 1.0948 | 0.0895 |
| 75 | 33.49 | 41.68 | 1.2674 | 1.5477 | 0.1266 |
| 100 | 30.22 | 45.37 | 1.7584 | 1.8628 | 0.1523 |
| 125 | 25.95 | 49.64 | 2.1997 | 2.0887 | 0.1708 |
| 150 | 20.77 | 54.33 | 2.5959 | 2.2543 | 0.1843 |
| 200 | 8.07 | 64.56 | 3.2773 | 2.4750 | 0.2024 |
| 250 | −7.31 | 75.54 | 3.8454 | 2.6117 | 0.2136 |
| 300 | −24.94 | 87.00 | 4.3301 | 2.7026 | 0.2210 |
| 350 | −44.53 | 98.79 | 4.7518 | 2.7659 | 0.2262 |
| 400 | −65.82 | 110.81 | 5.1243 | 2.8116 | 0.2299 |
| 450 | −88.63 | 123.00 | 5.4575 | 2.8455 | 0.2327 |
| 500 | −112.80 | 135.32 | 5.7587 | 2.8713 | 0.2348 |
| 600 | −164.76 | 160.23 | 6.2856 | 2.9071 | 0.2377 |
| 700 | −220.91 | 185.38 | 6.7356 | 2.9300 | 0.2396 |
| 800 | −280.68 | 210.70 | 7.1279 | 2.9455 | 0.2409 |
| 900 | −343.63 | 236.14 | 7.4755 | 2.9564 | 0.2417 |
| 1000 | −409.42 | 261.65 | 7.7874 | 2.9644 | 0.2424 |

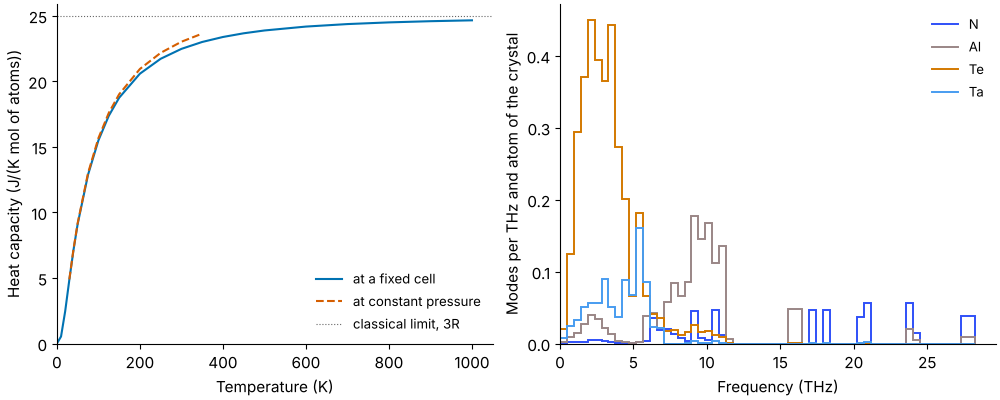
The lattice's heat capacity in S1 (left), and the density of the phonons from which it comes, divided among the elements by their shares of each mode's kinetic energy (right). The curve at constant pressure ends before the strain from warming passes 1.7% in the mean or 3% in one direction.

### Stiffness

The cell was strained by ±0.6% in each of the six Voigt directions, with shears as engineering strains, and its atoms were relaxed each time. x, y and z are the Cartesian axes in which the conventional cell's unit vectors are a = (1.000, 0.001, 0.000), b = (−0.076, 0.997, 0.002), c = (−0.067, −0.127, 0.990). Stresses are in GPa, and positive in tension.

| Strain | xx | yy | zz | yz | xz | xy | Energy (meV/atom) | Largest shift (Å) |
| --- | --- | --- | --- | --- | --- | --- | --- | --- |
| +xx | 0.487 | 0.061 | 0.066 | 0.023 | −0.010 | 0.029 | 0.274 | 0.053 |
| −xx | −0.445 | −0.042 | −0.062 | −0.018 | 0.030 | −0.048 | 0.252 | 0.097 |
| +yy | 0.068 | 0.183 | 0.127 | 0.039 | −0.006 | 0.028 | 0.103 | 0.031 |
| −yy | −0.049 | −0.184 | −0.132 | −0.037 | 0.013 | −0.035 | 0.101 | 0.045 |
| +zz | 0.064 | 0.124 | 0.234 | 0.102 | 0.011 | 0.019 | 0.132 | 0.034 |
| −zz | −0.070 | −0.135 | −0.245 | −0.106 | −0.010 | −0.021 | 0.135 | 0.034 |
| +yz | 0.023 | 0.037 | 0.102 | 0.100 | 0.002 | 0.009 | 0.057 | 0.018 |
| −yz | −0.026 | −0.040 | −0.105 | −0.102 | −0.003 | −0.008 | 0.058 | 0.018 |
| +xz | −0.004 | −0.007 | 0.011 | 0.003 | 0.092 | 0.036 | 0.053 | 0.015 |
| −xz | 0.023 | 0.011 | −0.009 | −0.002 | −0.087 | −0.041 | 0.048 | 0.029 |
| +xy | 0.039 | 0.032 | 0.020 | 0.010 | 0.040 | 0.059 | 0.035 | 0.025 |
| −xy | −0.022 | −0.030 | −0.020 | −0.008 | −0.036 | −0.061 | 0.036 | 0.025 |

Each column of the stiffness is the difference between two such stresses over 0.012. So C₁₁ = (0.487 − (−0.445))/0.012 = 77.7 GPa. Making the matrix symmetric and giving it the relaxed structure's symmetry changes no entry by more than 0.7 GPa.

| C (GPa) | xx | yy | zz | yz | xz | xy |
| --- | --- | --- | --- | --- | --- | --- |
| xx | 77.7 | 9.2 | 10.9 | 3.8 | −2.8 | 5.7 |
| yy | 9.2 | 30.6 | 21.6 | 6.4 | −1.6 | 5.2 |
| zz | 10.9 | 21.6 | 39.9 | 17.3 | 1.7 | 3.3 |
| yz | 3.8 | 6.4 | 17.3 | 16.8 | 0.4 | 1.5 |
| xz | −2.8 | −1.6 | 1.7 | 0.4 | 14.9 | 6.4 |
| xy | 5.7 | 5.2 | 3.3 | 1.5 | 6.4 | 9.9 |

Its least eigenvalue is 3.5 GPa, so it resists every strain. Its inverse is the compliance S, and one over the sum of S's upper left nine entries is the static bulk modulus under even pressure, 16.0 GPa.

### Grüneisen parameters

The force constants were calculated again in each of the twelve strained cells. A mode with eigenvector e and angular frequency ω then has γᵢ = −⟨e|∂D/∂εᵢ|e⟩/(2ω²) = −∂ln ω/∂εᵢ, where D is the dynamical matrix, and its volume parameter is the mean of γ along x, y and z. The optical modes at Γ are these. Modes within 0.005 THz share their mean. No separate long-range electric term is added to the phonons, so the splitting of longitudinal from transverse optical modes is missing at Γ and rough near it.

| Mode | THz | Mostly | γ xx | γ yy | γ zz | γ volume |
| --- | --- | --- | --- | --- | --- | --- |
| 4 | 0.80 | Te 81% | −1.25 | −0.53 | −0.59 | −0.79 |
| 5 | 0.85 | Te 77% | −1.49 | −1.32 | 0.57 | −0.75 |
| 6 | 0.93 | Te 91% | −15.77 | −15.14 | −5.91 | −12.27 |
| 7 | 1.01 | Te 82% | 0.16 | 1.39 | 2.22 | 1.26 |
| 8 | 1.13 | Te 93% | −2.77 | −2.91 | 0.01 | −1.89 |
| 9 | 1.20 | Te 91% | −0.65 | 0.26 | −0.48 | −0.29 |
| 10 | 1.22 | Te 90% | 0.13 | 1.64 | 0.68 | 0.82 |
| 11 | 1.32 | Te 86% | 0.33 | 0.30 | 1.82 | 0.82 |
| 12 | 1.41 | Te 86% | 0.31 | 0.38 | 1.52 | 0.74 |
| 13 | 1.42 | Te 89% | −0.35 | 0.14 | 0.54 | 0.11 |
| 14 | 1.45 | Te 83% | −0.47 | 0.38 | −0.23 | −0.11 |
| 15 | 1.55 | Te 86% | 0.62 | 1.35 | 0.46 | 0.81 |
| 16 | 1.60 | Te 83% | −0.90 | 0.35 | 0.38 | −0.06 |
| 17 | 1.64 | Te 76% | −1.02 | −0.91 | 1.95 | 0.01 |
| 18 | 1.66 | Te 81% | 0.22 | 0.19 | 0.85 | 0.42 |
| 19 | 1.75 | Te 83% | 0.84 | 1.71 | 1.67 | 1.41 |
| 20 | 1.77 | Te 88% | 0.47 | 1.05 | 0.48 | 0.67 |
| 21 | 1.79 | Te 87% | 0.08 | −0.26 | 0.52 | 0.11 |
| 22 | 1.88 | Te 82% | −0.51 | 0.91 | 0.51 | 0.30 |
| 23 | 1.91 | Te 84% | −0.09 | 0.45 | 0.57 | 0.31 |
| 24 | 1.98 | Te 77% | 0.97 | 0.37 | 0.82 | 0.72 |
| 25 | 2.06 | Te 81% | 0.13 | 0.19 | 0.49 | 0.27 |
| 26 | 2.11 | Te 77% | 0.78 | 1.58 | 0.31 | 0.89 |
| 27 | 2.15 | Te 86% | 0.21 | 0.40 | −0.47 | 0.05 |
| 28 | 2.18 | Te 81% | −0.46 | −0.73 | 0.24 | −0.32 |
| 29 | 2.20 | Te 80% | −0.38 | −0.28 | 0.15 | −0.17 |
| 30 | 2.25 | Te 89% | −0.12 | −0.08 | 0.80 | 0.20 |
| 31 | 2.27 | Te 82% | 0.49 | 0.04 | 0.32 | 0.28 |
| 32 | 2.29 | Te 77% | 0.38 | 0.18 | 0.39 | 0.32 |
| 33 | 2.32 | Te 84% | 0.32 | 0.31 | 0.58 | 0.40 |
| 34 | 2.39 | Te 77% | 0.20 | 0.21 | 0.15 | 0.19 |
| 35 | 2.40 | Te 84% | 0.42 | 0.59 | 0.72 | 0.58 |
| 36 | 2.45 | Te 85% | −0.11 | 0.39 | 0.55 | 0.28 |
| 37 | 2.52 | Te 81% | 0.41 | 0.43 | 0.49 | 0.45 |
| 38 | 2.56 | Te 83% | 0.38 | −0.09 | 0.32 | 0.20 |
| 39 | 2.58 | Te 87% | −0.15 | 0.32 | 0.71 | 0.29 |
| 40 | 2.66 | Te 81% | 0.26 | 0.41 | 0.22 | 0.30 |
| 41 | 2.75 | Te 74% | 0.61 | 1.14 | 0.17 | 0.64 |
| 42 | 2.80 | Te 74% | 0.48 | 0.55 | 0.43 | 0.49 |
| 43 | 2.81 | Te 85% | 0.48 | 0.55 | 0.43 | 0.49 |
| 44 | 2.85 | Te 68% | 0.72 | 0.42 | 0.45 | 0.53 |
| 45 | 2.91 | Te 86% | 0.42 | 0.49 | 0.62 | 0.51 |
| 46 | 3.01 | Te 79% | 0.95 | 0.74 | 0.45 | 0.72 |
| 47 | 3.05 | Te 87% | 0.53 | 0.31 | 0.43 | 0.43 |
| 48 | 3.11 | Te 63% | 0.60 | 0.24 | 0.31 | 0.38 |
| 49 | 3.15 | Te 80% | 0.21 | 0.43 | 0.61 | 0.42 |
| 50 | 3.20 | Te 76% | 0.51 | 0.32 | 0.32 | 0.38 |
| 51 | 3.21 | Te 83% | −0.10 | 0.29 | 0.75 | 0.31 |
| 52 | 3.29 | Ta 58% | 0.31 | −0.18 | −0.02 | 0.04 |
| 53 | 3.32 | Te 81% | 0.20 | 0.59 | 0.19 | 0.33 |
| 54 | 3.36 | Te 83% | 0.15 | 0.37 | 0.50 | 0.34 |
| 55 | 3.43 | Te 80% | −0.07 | −0.18 | 0.08 | −0.06 |
| 56 | 3.49 | Te 90% | 0.88 | 0.59 | 0.74 | 0.74 |
| 57 | 3.53 | Te 87% | 0.49 | 0.58 | 0.24 | 0.44 |
| 58 | 3.56 | Te 92% | 0.47 | 0.34 | 0.40 | 0.40 |
| 59 | 3.58 | Te 90% | 0.13 | 0.39 | 0.52 | 0.35 |
| 60 | 3.65 | Te 81% | 0.03 | 0.21 | 0.45 | 0.23 |
| 61 | 3.67 | Te 90% | −0.05 | 0.05 | 0.56 | 0.19 |
| 62 | 3.78 | Te 89% | 0.91 | 1.37 | 0.45 | 0.91 |
| 63 | 3.80 | Te 83% | 0.38 | 0.54 | 0.49 | 0.47 |
| 64 | 3.90 | Te 93% | 0.48 | 0.26 | 0.32 | 0.35 |
| 65 | 3.96 | Te 86% | 1.98 | 1.52 | 0.22 | 1.24 |
| 66 | 3.98 | Te 90% | 0.37 | 0.62 | 0.64 | 0.54 |
| 67 | 4.07 | Te 87% | 1.08 | 0.55 | 0.15 | 0.59 |
| 68 | 4.13 | Te 77% | 1.01 | 0.72 | 0.26 | 0.66 |
| 69 | 4.25 | Te 90% | 0.96 | 0.50 | 0.34 | 0.60 |
| 70 | 4.28 | Te 79% | 0.27 | 0.54 | 0.22 | 0.34 |
| 71 | 4.37 | Te 70% | 1.22 | 1.01 | 0.64 | 0.96 |
| 72 | 4.49 | Te 87% | 0.24 | 0.33 | 0.44 | 0.34 |
| 73 | 4.57 | Te 72% | −0.13 | 0.49 | 0.37 | 0.24 |
| 74 | 4.66 | Ta 53% | 0.74 | 0.60 | 0.12 | 0.49 |
| 75 | 4.68 | Ta 61% | 0.80 | 0.07 | −0.02 | 0.28 |
| 76 | 4.80 | Te 90% | 0.49 | 0.72 | 0.20 | 0.47 |
| 77 | 4.93 | Ta 58% | −0.04 | 0.74 | 0.32 | 0.34 |
| 78 | 5.11 | Ta 55% | 0.50 | 0.48 | 0.17 | 0.38 |
| 79 | 5.30 | Ta 58% | 0.55 | 0.05 | 0.15 | 0.25 |
| 80 | 5.31 | Te 97% | 0.23 | −0.05 | 0.00 | 0.06 |
| 81 | 5.35 | Te 87% | 0.27 | 0.19 | −0.39 | 0.02 |
| 82 | 5.36 | Ta 53% | 0.28 | 0.31 | 0.01 | 0.20 |
| 83 | 5.42 | Ta 59% | 0.82 | 0.29 | 0.05 | 0.39 |
| 84 | 5.57 | Ta 83% | 0.00 | 0.38 | 0.46 | 0.28 |
| 85 | 5.63 | Ta 61% | 0.29 | 0.43 | 0.52 | 0.41 |
| 86 | 5.71 | Ta 55% | −1.21 | −0.52 | 0.74 | −0.33 |
| 87 | 5.79 | Ta 69% | −0.64 | 0.42 | 0.23 | 0.00 |
| 88 | 5.94 | Al 65% | 0.07 | 0.26 | 0.07 | 0.13 |
| 89 | 6.02 | Te 46% | −1.09 | −0.46 | 0.09 | −0.49 |
| 90 | 6.19 | N 67% | −0.61 | 0.05 | 0.16 | −0.13 |
| 91 | 6.37 | Te 45% | 0.52 | 0.25 | 0.14 | 0.30 |
| 92 | 6.49 | Al 53% | 0.52 | 0.34 | 0.49 | 0.45 |
| 93 | 6.74 | Te 55% | 0.58 | 0.27 | 0.27 | 0.37 |
| 94 | 6.96 | Al 47% | 0.72 | 0.17 | 0.42 | 0.44 |
| 95 | 7.24 | Al 68% | 0.56 | 0.16 | 0.27 | 0.33 |
| 96 | 7.40 | Al 59% | 0.32 | 0.19 | 0.34 | 0.28 |
| 97 | 7.73 | Al 69% | 0.65 | 0.29 | 0.48 | 0.48 |
| 98 | 7.79 | Al 72% | 1.14 | 0.24 | 0.45 | 0.61 |
| 99 | 7.95 | Al 72% | 0.82 | 0.36 | 0.45 | 0.54 |
| 100 | 8.32 | Al 81% | 0.62 | 0.28 | 0.51 | 0.47 |
| 101 | 8.45 | Al 75% | 0.92 | 0.30 | 0.55 | 0.59 |
| 102 | 8.62 | Al 82% | 0.61 | 1.13 | 0.08 | 0.61 |
| 103 | 8.93 | Al 82% | 0.65 | 0.81 | 0.16 | 0.54 |
| 104 | 8.96 | Al 80% | 0.53 | 0.43 | 0.21 | 0.39 |
| 105 | 9.01 | Al 84% | 0.60 | 0.43 | 0.44 | 0.49 |
| 106 | 9.07 | Al 82% | 0.86 | 0.28 | 0.47 | 0.54 |
| 107 | 9.17 | N 83% | 0.11 | 1.36 | −0.85 | 0.21 |
| 108 | 9.29 | Al 88% | 0.65 | 0.30 | 0.37 | 0.44 |
| 109 | 9.44 | Al 90% | 0.74 | 0.31 | 0.43 | 0.50 |
| 110 | 9.66 | Al 85% | 0.74 | 0.51 | 0.14 | 0.46 |
| 111 | 9.85 | Al 89% | 0.62 | 0.31 | 0.30 | 0.41 |
| 112 | 9.91 | Al 88% | 0.62 | −0.05 | 0.25 | 0.27 |
| 113 | 9.94 | Al 91% | 0.75 | 0.20 | 0.40 | 0.45 |
| 114 | 10.14 | Al 90% | 0.59 | 0.25 | 0.41 | 0.42 |
| 115 | 10.33 | Al 90% | 0.72 | 0.41 | 0.43 | 0.52 |
| 116 | 10.43 | Al 89% | 0.67 | 0.11 | 0.23 | 0.34 |
| 117 | 10.55 | Al 68% | 1.41 | 1.37 | 0.12 | 0.96 |
| 118 | 10.68 | N 66% | 3.33 | 1.38 | −0.26 | 1.48 |
| 119 | 10.91 | Al 76% | 0.47 | 0.05 | 0.16 | 0.23 |
| 120 | 11.04 | Al 89% | 0.44 | 0.20 | 0.31 | 0.31 |
| 121 | 11.19 | Al 86% | 0.58 | −0.16 | 0.11 | 0.17 |
| 122 | 11.31 | Al 92% | 0.49 | 0.12 | 0.23 | 0.28 |
| 123 | 15.65 | Al 99% | 0.24 | 0.23 | 0.33 | 0.27 |
| 124 | 16.24 | Al 99% | 0.38 | 0.21 | 0.27 | 0.29 |
| 125 | 17.29 | N 96% | −0.02 | −0.31 | 0.15 | −0.06 |
| 126 | 18.15 | N 98% | −0.19 | −0.50 | 0.18 | −0.17 |
| 127 | 20.67 | N 97% | 0.23 | 0.80 | 0.29 | 0.44 |
| 128 | 20.91 | N 97% | −0.12 | 0.58 | 0.35 | 0.27 |
| 129 | 23.63 | N 73% | 0.19 | 0.12 | 0.10 | 0.13 |
| 130 | 24.13 | N 73% | 0.17 | 0.12 | 0.11 | 0.13 |
| 131 | 27.73 | N 80% | 0.13 | 0.27 | 0.42 | 0.27 |
| 132 | 28.20 | N 79% | 0.15 | 0.29 | 0.38 | 0.27 |

Over the whole mesh, with the branches numbered by frequency at each wave vector:

| Branch | Range (THz) | Mean γ | Its standard deviation | Heat capacity at 300 K (k) | Mostly |
| --- | --- | --- | --- | --- | --- |
| 1 | 0.09 to 0.81 | −2.95 | 3.02 | 0.995 | Te 74% |
| 2 | 0.14 to 0.90 | −1.48 | 2.35 | 0.999 | Te 75% |
| 3 | 0.25 to 0.97 | −1.13 | 2.52 | 0.999 | Te 77% |
| 4 | 0.61 to 1.05 | −1.71 | 2.71 | 0.998 | Te 82% |
| 5 | 0.70 to 1.11 | −2.37 | 3.05 | 0.998 | Te 83% |
| 6 | 0.90 to 1.15 | −3.53 | 3.13 | 0.998 | Te 85% |
| 7 | 0.96 to 1.20 | −0.34 | 1.61 | 0.997 | Te 86% |
| 8 | 1.12 to 1.28 | 0.16 | 1.31 | 0.997 | Te 86% |
| 9 | 1.17 to 1.33 | −0.55 | 1.39 | 0.997 | Te 87% |
| 10 | 1.21 to 1.38 | 0.09 | 0.84 | 0.996 | Te 85% |
| 11 | 1.30 to 1.46 | 0.50 | 0.44 | 0.996 | Te 85% |
| 12 | 1.34 to 1.51 | 0.65 | 0.47 | 0.996 | Te 85% |
| 13 | 1.40 to 1.55 | 0.42 | 0.32 | 0.995 | Te 84% |
| 14 | 1.45 to 1.59 | 0.32 | 0.27 | 0.995 | Te 85% |
| 15 | 1.50 to 1.66 | 0.15 | 0.32 | 0.995 | Te 83% |
| 16 | 1.55 to 1.71 | 0.22 | 0.33 | 0.994 | Te 80% |
| 17 | 1.60 to 1.76 | 0.30 | 0.36 | 0.994 | Te 80% |
| 18 | 1.64 to 1.82 | 0.43 | 0.32 | 0.994 | Te 79% |
| 19 | 1.73 to 1.87 | 0.43 | 0.34 | 0.993 | Te 81% |
| 20 | 1.76 to 1.91 | 0.50 | 0.28 | 0.993 | Te 83% |
| 21 | 1.80 to 1.96 | 0.57 | 0.26 | 0.992 | Te 82% |
| 22 | 1.87 to 2.00 | 0.48 | 0.38 | 0.992 | Te 82% |
| 23 | 1.90 to 2.06 | 0.37 | 0.31 | 0.992 | Te 81% |
| 24 | 1.94 to 2.10 | 0.33 | 0.29 | 0.991 | Te 82% |
| 25 | 2.00 to 2.16 | 0.24 | 0.26 | 0.991 | Te 82% |
| 26 | 2.05 to 2.20 | 0.29 | 0.25 | 0.990 | Te 82% |
| 27 | 2.09 to 2.25 | 0.21 | 0.20 | 0.990 | Te 82% |
| 28 | 2.15 to 2.28 | 0.22 | 0.20 | 0.990 | Te 81% |
| 29 | 2.18 to 2.31 | 0.21 | 0.31 | 0.989 | Te 82% |
| 30 | 2.22 to 2.35 | 0.31 | 0.17 | 0.989 | Te 82% |
| 31 | 2.27 to 2.39 | 0.30 | 0.18 | 0.989 | Te 80% |
| 32 | 2.29 to 2.43 | 0.28 | 0.20 | 0.988 | Te 82% |
| 33 | 2.31 to 2.46 | 0.29 | 0.16 | 0.988 | Te 82% |
| 34 | 2.36 to 2.49 | 0.26 | 0.16 | 0.988 | Te 81% |
| 35 | 2.41 to 2.53 | 0.27 | 0.18 | 0.987 | Te 81% |
| 36 | 2.43 to 2.57 | 0.31 | 0.11 | 0.987 | Te 83% |
| 37 | 2.48 to 2.61 | 0.37 | 0.13 | 0.986 | Te 82% |
| 38 | 2.52 to 2.66 | 0.35 | 0.19 | 0.986 | Te 81% |
| 39 | 2.56 to 2.70 | 0.46 | 0.17 | 0.985 | Te 83% |
| 40 | 2.61 to 2.78 | 0.47 | 0.11 | 0.985 | Te 80% |
| 41 | 2.66 to 2.84 | 0.50 | 0.11 | 0.984 | Te 77% |
| 42 | 2.77 to 2.86 | 0.53 | 0.11 | 0.983 | Te 78% |
| 43 | 2.81 to 2.92 | 0.53 | 0.08 | 0.983 | Te 76% |
| 44 | 2.86 to 2.95 | 0.49 | 0.09 | 0.982 | Te 78% |
| 45 | 2.90 to 3.01 | 0.49 | 0.15 | 0.982 | Te 81% |
| 46 | 2.95 to 3.03 | 0.52 | 0.10 | 0.981 | Te 79% |
| 47 | 3.01 to 3.10 | 0.47 | 0.08 | 0.980 | Te 78% |
| 48 | 3.07 to 3.14 | 0.43 | 0.12 | 0.980 | Te 71% |
| 49 | 3.10 to 3.17 | 0.38 | 0.13 | 0.979 | Te 76% |
| 50 | 3.16 to 3.21 | 0.38 | 0.17 | 0.979 | Te 75% |
| 51 | 3.20 to 3.26 | 0.29 | 0.16 | 0.978 | Te 74% |
| 52 | 3.24 to 3.32 | 0.23 | 0.22 | 0.977 | Te 70% |
| 53 | 3.28 to 3.35 | 0.40 | 0.17 | 0.977 | Te 77% |
| 54 | 3.33 to 3.40 | 0.42 | 0.14 | 0.976 | Te 83% |
| 55 | 3.37 to 3.44 | 0.39 | 0.17 | 0.975 | Te 85% |
| 56 | 3.41 to 3.49 | 0.49 | 0.09 | 0.975 | Te 88% |
| 57 | 3.46 to 3.53 | 0.43 | 0.09 | 0.974 | Te 88% |
| 58 | 3.49 to 3.57 | 0.46 | 0.09 | 0.974 | Te 90% |
| 59 | 3.55 to 3.60 | 0.35 | 0.11 | 0.973 | Te 88% |
| 60 | 3.60 to 3.67 | 0.12 | 0.21 | 0.972 | Te 88% |
| 61 | 3.64 to 3.69 | 0.19 | 0.21 | 0.972 | Te 91% |
| 62 | 3.68 to 3.78 | 0.33 | 0.27 | 0.971 | Te 91% |
| 63 | 3.73 to 3.81 | 0.63 | 0.10 | 0.970 | Te 90% |
| 64 | 3.80 to 3.91 | 0.46 | 0.05 | 0.969 | Te 94% |
| 65 | 3.84 to 3.99 | 0.95 | 0.13 | 0.968 | Te 89% |
| 66 | 3.90 to 4.01 | 0.78 | 0.20 | 0.967 | Te 90% |
| 67 | 3.99 to 4.11 | 0.70 | 0.18 | 0.966 | Te 81% |
| 68 | 4.04 to 4.17 | 0.70 | 0.16 | 0.965 | Te 83% |
| 69 | 4.13 to 4.25 | 0.54 | 0.08 | 0.964 | Te 82% |
| 70 | 4.27 to 4.35 | 0.44 | 0.05 | 0.961 | Te 82% |
| 71 | 4.35 to 4.41 | 0.69 | 0.17 | 0.960 | Te 74% |
| 72 | 4.40 to 4.50 | 0.46 | 0.11 | 0.959 | Te 82% |
| 73 | 4.49 to 4.58 | 0.38 | 0.12 | 0.957 | Te 69% |
| 74 | 4.56 to 4.67 | 0.35 | 0.10 | 0.956 | Te 66% |
| 75 | 4.68 to 4.71 | 0.28 | 0.05 | 0.954 | Ta 60% |
| 76 | 4.80 to 4.93 | 0.39 | 0.06 | 0.951 | Te 65% |
| 77 | 4.93 to 4.99 | 0.29 | 0.06 | 0.949 | Ta 59% |
| 78 | 5.10 to 5.19 | 0.43 | 0.02 | 0.945 | Ta 57% |
| 79 | 5.29 to 5.31 | 0.22 | 0.06 | 0.942 | Ta 57% |
| 80 | 5.31 to 5.32 | 0.09 | 0.02 | 0.942 | Te 92% |
| 81 | 5.34 to 5.35 | 0.02 | 0.01 | 0.941 | Te 88% |
| 82 | 5.36 to 5.40 | 0.18 | 0.05 | 0.940 | Ta 54% |
| 83 | 5.42 to 5.44 | 0.24 | 0.09 | 0.939 | Ta 66% |
| 84 | 5.47 to 5.56 | 0.26 | 0.04 | 0.938 | Ta 70% |
| 85 | 5.62 to 5.63 | 0.43 | 0.01 | 0.935 | Ta 58% |
| 86 | 5.70 to 5.72 | −0.08 | 0.13 | 0.933 | Ta 59% |
| 87 | 5.75 to 5.84 | 0.13 | 0.11 | 0.931 | Ta 45% |
| 88 | 5.88 to 5.95 | 0.07 | 0.12 | 0.929 | Al 43% |
| 89 | 5.98 to 6.02 | −0.63 | 0.10 | 0.927 | Te 51% |
| 90 | 6.20 to 6.35 | 0.10 | 0.18 | 0.920 | N 34% |
| 91 | 6.36 to 6.42 | 0.31 | 0.07 | 0.917 | Te 34% |
| 92 | 6.46 to 6.54 | 0.34 | 0.12 | 0.915 | Al 44% |
| 93 | 6.73 to 6.74 | 0.38 | 0.01 | 0.909 | Te 55% |
| 94 | 6.85 to 6.96 | 0.41 | 0.02 | 0.904 | Al 44% |
| 95 | 7.23 to 7.26 | 0.26 | 0.05 | 0.895 | Al 60% |
| 96 | 7.39 to 7.41 | 0.33 | 0.02 | 0.891 | Al 60% |
| 97 | 7.72 to 7.74 | 0.57 | 0.06 | 0.882 | Al 72% |
| 98 | 7.79 to 7.92 | 0.63 | 0.03 | 0.878 | Al 72% |
| 99 | 7.95 to 8.10 | 0.56 | 0.11 | 0.873 | Al 75% |
| 100 | 8.12 to 8.33 | 0.54 | 0.06 | 0.868 | Al 78% |
| 101 | 8.46 to 8.63 | 0.56 | 0.08 | 0.857 | Al 81% |
| 102 | 8.62 to 8.72 | 0.53 | 0.11 | 0.854 | Al 82% |
| 103 | 8.93 to 9.01 | 0.53 | 0.03 | 0.845 | Al 79% |
| 104 | 8.97 to 9.05 | 0.46 | 0.03 | 0.843 | Al 83% |
| 105 | 9.01 to 9.12 | 0.47 | 0.03 | 0.841 | Al 83% |
| 106 | 9.07 to 9.28 | 0.38 | 0.14 | 0.838 | Al 66% |
| 107 | 9.16 to 9.39 | 0.25 | 0.05 | 0.836 | N 51% |
| 108 | 9.27 to 9.51 | 0.37 | 0.04 | 0.831 | Al 80% |
| 109 | 9.44 to 9.55 | 0.47 | 0.08 | 0.828 | Al 88% |
| 110 | 9.54 to 9.67 | 0.47 | 0.07 | 0.824 | Al 84% |
| 111 | 9.69 to 9.84 | 0.43 | 0.04 | 0.820 | Al 87% |
| 112 | 9.88 to 9.91 | 0.16 | 0.07 | 0.815 | Al 87% |
| 113 | 9.91 to 10.03 | 0.47 | 0.04 | 0.812 | Al 90% |
| 114 | 10.06 to 10.15 | 0.41 | 0.02 | 0.808 | Al 87% |
| 115 | 10.26 to 10.33 | 0.48 | 0.03 | 0.802 | Al 88% |
| 116 | 10.37 to 10.55 | 0.35 | 0.07 | 0.796 | Al 85% |
| 117 | 10.53 to 10.56 | 1.05 | 0.13 | 0.793 | Al 65% |
| 118 | 10.64 to 10.72 | 1.15 | 0.47 | 0.788 | N 48% |
| 119 | 10.71 to 10.91 | 0.57 | 0.42 | 0.784 | Al 68% |
| 120 | 10.84 to 11.03 | 0.31 | 0.02 | 0.780 | Al 87% |
| 121 | 10.89 to 11.20 | 0.20 | 0.06 | 0.776 | Al 86% |
| 122 | 10.98 to 11.32 | 0.28 | 0.02 | 0.772 | Al 91% |
| 123 | 15.66 to 15.80 | 0.27 | 0.00 | 0.605 | Al 99% |
| 124 | 16.02 to 16.25 | 0.28 | 0.00 | 0.590 | Al 99% |
| 125 | 17.29 to 17.40 | −0.03 | 0.03 | 0.546 | N 97% |
| 126 | 18.08 to 18.16 | −0.20 | 0.02 | 0.518 | N 98% |
| 127 | 20.67 to 20.73 | 0.44 | 0.01 | 0.431 | N 97% |
| 128 | 20.79 to 20.92 | 0.28 | 0.01 | 0.426 | N 97% |
| 129 | 23.63 to 23.73 | 0.13 | 0.01 | 0.340 | N 73% |
| 130 | 23.81 to 24.18 | 0.15 | 0.01 | 0.331 | N 73% |
| 131 | 27.71 to 27.75 | 0.28 | 0.00 | 0.239 | N 80% |
| 132 | 28.03 to 28.25 | 0.28 | 0.00 | 0.230 | N 80% |

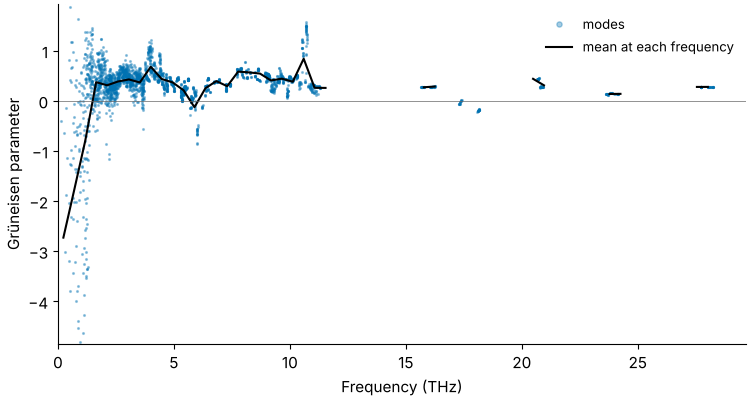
The volume Grüneisen parameters of 2,500 modes of S1 picked at random from the mesh, of which 24 lie outside the plot. A positive one softens as the crystal swells. Modes with a negative one hold 10.9% of the heat capacity at 300 K.

### Expansion to first order

Warming at a fixed cell builds up a thermal pressure, positive in compression, whose slope with temperature is Σ c·γᵢ/V over the modes, where c is a mode's heat capacity. Letting the cell yield turns that into α = S·Σ c·γ/V. At 300 K, Cv = 2.7026 k per atom and V = 29.126 Å³ per atom, so Cv/V = 1.2811 MPa/K.

| Direction | γ, weighted by heat capacity | Thermal pressure's slope (MPa/K) | α (10⁻⁶/K) |
| --- | --- | --- | --- |
| xx | 0.194 | 0.249 | −8.87 |
| yy | 0.177 | 0.227 | −36.97 |
| zz | 0.320 | 0.410 | 37.98 |
| yz | 0.059 | 0.076 | −27.19 |
| xz | −0.321 | −0.412 | −90.14 |
| xy | 0.397 | 0.508 | 124.72 |

The first three add up to a volume coefficient of −7.9×10⁻⁶/K, and the shears are engineering strains. The tensor's principal values are −89.6, −2.4, 84.1×10⁻⁶/K. Zero-point motion alone swells the static cell by 0.15% in volume. The heat capacity at constant pressure adds T·V·α·C·α, which is 0.0654 k per atom at 300 K.

| T (K) | γ = αBV/Cv | α along a (10⁻⁶/K) | along b | along c | α volume | Volume over the static one (%) | Cp (J/(K mol of atoms)) |
| --- | --- | --- | --- | --- | --- | --- | --- |
| 30 | −0.842 | −9.95 | −42.30 | 38.43 | −14.61 | 0.130 | 4.896 |
| 40 | −0.583 | −10.67 | −46.33 | 42.94 | −14.82 | 0.115 | 7.183 |
| 50 | −0.446 | −10.93 | −48.24 | 45.40 | −14.49 | 0.100 | 9.174 |
| 75 | −0.287 | −10.90 | −49.63 | 47.91 | −13.17 | 0.066 | 12.991 |
| 100 | −0.215 | −10.53 | −49.39 | 48.43 | −11.88 | 0.035 | 15.661 |
| 125 | −0.175 | −10.12 | −48.77 | 48.34 | −10.83 | 0.006 | 17.586 |
| 150 | −0.150 | −9.76 | −48.16 | 48.09 | −10.02 | −0.020 | 19.010 |
| 200 | −0.122 | −9.24 | −47.23 | 47.61 | −8.93 | −0.067 | 20.938 |
| 250 | −0.107 | −8.93 | −46.64 | 47.27 | −8.28 | −0.110 | 22.167 |
| 300 | −0.098 | −8.73 | −46.24 | 47.04 | −7.86 | −0.150 | 23.014 |
| 350 | −0.092 | −8.60 | −45.96 | 46.88 | −7.58 | −0.189 | 23.633 |

Under 30 K the mesh is too coarse for the few modes that count. By 400 K the strain from warming has passed 1.7% in the mean or 3% in one direction, and a theory of first order gives no value.

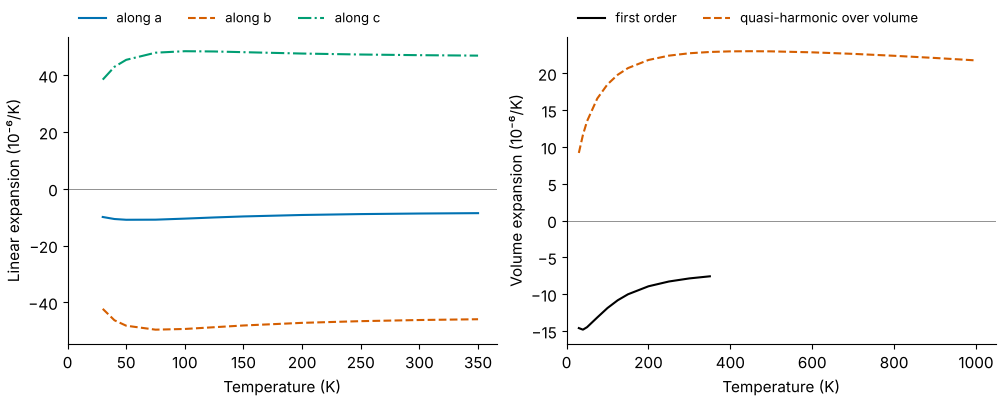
The coefficients of thermal expansion of S1, along the conventional cell's axes to first order (left) and of its volume (right). The first-order curves end before the strain from warming passes 1.7% in the mean or 3% in one direction. The quasi-harmonic curve ends where its least free energy leaves the volumes in the fit, or at 1,000 K.

### The quasi-harmonic approximation over volume

At each of these volumes the cell's shape and the atoms were relaxed in the static potential, and the phonons were calculated again. Energies are in meV per atom, the static one being measured from the static minimum.

| Change (%) | Volume (Å³/atom) | Static energy | Static pressure (GPa) | Lowest mode (THz) | Mean (THz) | Phonons' free energy at 0 K | 300 K | 600 K | 900 K | In the fit |
| --- | --- | --- | --- | --- | --- | --- | --- | --- | --- | --- |
| −3.5 | 28.107 | 1.12 | 0.628 | 0.12 | 5.983 | 37.11 | −23.74 | −162.46 | −340.21 | no |
| −2.0 | 28.544 | −0.10 | 0.272 | 0.12 | 5.958 | 36.96 | −24.24 | −163.40 | −341.61 | no |
| −1.0 | 28.835 | −0.40 | 0.065 | 0.12 | 5.942 | 36.86 | −24.58 | −164.07 | −342.60 | no |
| 0.0 | 29.126 | 0.00 | 0.000 | 0.09 | 5.931 | 36.79 | −24.94 | −164.76 | −343.63 | yes |
| 1.0 | 29.417 | 0.15 | −0.154 | 0.08 | 5.919 | 36.72 | −25.22 | −165.30 | −344.42 | yes |
| 2.0 | 29.709 | 0.56 | −0.295 | 0.08 | 5.909 | 36.66 | −25.40 | −165.64 | −344.93 | yes |
| 3.5 | 30.146 | 1.61 | −0.470 | 0.08 | 5.896 | 36.58 | −25.70 | −166.22 | −345.80 | yes |
| 5.0 | 30.583 | 3.08 | −0.602 | 0.08 | 5.886 | 36.51 | −25.94 | −166.68 | −346.48 | yes |
| 7.0 | 31.165 | 5.50 | −0.718 | 0.07 | 5.875 | 36.45 | −26.23 | −167.22 | −347.29 | yes |
| 9.5 | 31.893 | 8.95 | −0.791 | 0.05 | 5.869 | 36.41 | −26.43 | −167.61 | −347.86 | yes |

Modes that are imaginary or under 0.1 THz are left out of the sums, and take their entropy with them. So the fit uses the longest run of volumes round the static one in which a real lowest mode keeps a third of its frequency, the share that is left out changes by under 0.05%, the cell relaxed, and the results lie on smooth curves.

The static energy is fitted by a third-order Birch–Murnaghan curve, which gives the calculated pressures within 0.01 GPa, and the phonons' free energy by a parabola, which misses it at 300 K by at most 0.027 meV per atom. Their sum F is least at the equilibrium volume. There B = V·∂²F/∂V², α = (∂s/∂V)/B with s the entropy, and Cp = Cv + T·V·B·α².

| T (K) | Volume (Å³/atom) | B (GPa) | α volume (10⁻⁶/K) | The same to first order | Cp (J/(K mol of atoms)) |
| --- | --- | --- | --- | --- | --- |
| 0 | 29.2016 | 17.3 | 0.0 | 0.0 | 0.000 |
| 50 | 29.2120 | 17.2 | 13.5 | −14.5 | 9.113 |
| 75 | 29.2231 | 17.2 | 16.6 | −13.2 | 12.882 |
| 100 | 29.2362 | 17.1 | 18.5 | −11.9 | 15.506 |
| 125 | 29.2500 | 17.1 | 19.8 | −10.8 | 17.388 |
| 150 | 29.2653 | 17.1 | 20.7 | −10.0 | 18.770 |
| 200 | 29.2964 | 17.0 | 21.8 | −8.9 | 20.613 |
| 250 | 29.3289 | 16.9 | 22.4 | −8.3 | 21.758 |
| 300 | 29.3621 | 16.8 | 22.7 | −7.9 | 22.521 |
| 350 | 29.3953 | 16.7 | 22.9 | −7.6 | 23.056 |
| 400 | 29.4292 | 16.6 | 23.0 | none | 23.443 |
| 450 | 29.4631 | 16.5 | 23.0 | none | 23.733 |
| 500 | 29.4970 | 16.5 | 23.0 | none | 23.954 |
| 600 | 29.5641 | 16.3 | 22.8 | none | 24.265 |
| 700 | 29.6319 | 16.2 | 22.6 | none | 24.468 |
| 800 | 29.6983 | 16.1 | 22.4 | none | 24.608 |
| 900 | 29.7647 | 16.0 | 22.1 | none | 24.709 |
| 1000 | 29.8297 | 15.9 | 21.7 | none | 24.784 |

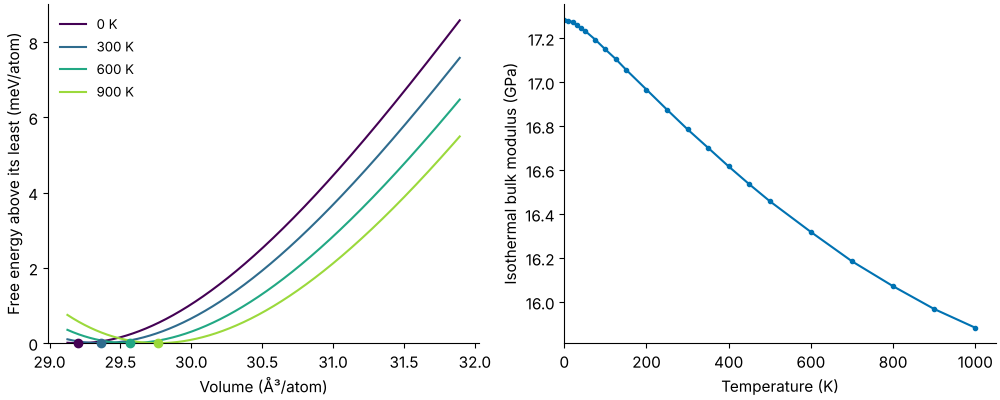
The fitted quasi-harmonic free energy of S1 against volume, each curve measured from its own lowest value, with a dot on each minimum that lies inside the range (left). The bulk modulus is the curvature at the minimum (right).

### Error bars

A repeat of S1 in a supercell of 616 atoms had atoms that moved by 0.37 Å under one sign of the xx strain and 0.08 Å under the other, and so fell into another minimum, so it gives no value, and the results are sensitive to those settings.

The fit over volume was repeated without an outer volume.

| Fit | B (GPa) | α volume (10⁻⁶/K) |
| --- | --- | --- |
| All volumes | 16.79 | 22.71 |
| Without the largest | 16.52 | 22.72 |

The potential was tested against r²SCAN+rVV10 in a cell of 44 atoms of S1, at rest and with every atom moved at random by about 0.06 Å along each axis, one way and then the opposite way. The part of the forces that changes sign is harmonic, and the part that keeps its sign is anharmonic.

| Part | DFT's rms force (eV/Å) | The potential's over DFT's, by least squares | Rms miss |
| --- | --- | --- | --- |
| Harmonic | 0.7556 | 0.97 | 7% |
| Anharmonic | 0.1620 | 1.00 | 13% |

Scaling each set of constants to match DFT gives a further row. The expansion goes as the cubic constants over the square of the harmonic ones, γ as their plain ratio, B as the harmonic ones, and the entropy as −1.5R times their logarithm.

| Value | Source | Arithmetic | Change |
| --- | --- | --- | --- |
| Volume expansion, first order (10⁻⁶/K) | the two theories | 22.71 − −7.86 | 30.57 |
| Volume expansion, first order (10⁻⁶/K) | the potential against DFT | −7.86 × (0.97²/1.00 − 1) | 0.46 |
| Volume expansion, quasi-harmonic over volume (10⁻⁶/K) | the two theories | −7.86 − 22.71 | −30.57 |
| Volume expansion, quasi-harmonic over volume (10⁻⁶/K) | the fit's range | 22.72 − 22.71 | 0.01 |
| Volume expansion, quasi-harmonic over volume (10⁻⁶/K) | the potential against DFT | 22.71 × (0.97²/1.00 − 1) | −1.34 |
| Grüneisen parameter, αBV/Cv | the two theories | 30.57 × 0.0125, which is BV/Cv in 10⁶ K | 0.38 |
| Grüneisen parameter, αBV/Cv | the potential against DFT | −0.10 × (0.97/1.00 − 1) | 0.00 |
| Cp (J/(K mol of atoms)) | the expansion's bar | 2 × 30.57/176.03 × 0.54, which is Cp − Cv; 176.03 is the sum of the principal expansions without their signs | 0.19 |
| Vibrational entropy (J/(K mol of atoms)) | the potential against DFT | 1.5R × ln 0.97 | −0.38 |
| Static bulk modulus (GPa) | the potential against DFT | 15.98 × (1/0.97 − 1) | 0.49 |
| Bulk modulus, quasi-harmonic over volume (GPa) | the fit's range | 16.52 − 16.79 | −0.27 |
| Bulk modulus, quasi-harmonic over volume (GPa) | the potential against DFT | 16.79 × (1/0.97 − 1) | 0.52 |

A value's bar is the root of the sum of the squares of its changes, and at least one in the last place that is printed.

## The polymorph's values

| At 300 K | Value | Error bar | The bar covers |
| --- | --- | --- | --- |
| Volume expansion, first order (10⁻⁶/K) | −7.9 | ±30.6 | the two theories; the potential against DFT |
| Volume expansion, quasi-harmonic over volume (10⁻⁶/K) | 22.7 | ±30.6 | the two theories; the fit's range; the potential against DFT |
| Grüneisen parameter, αBV/Cv | −0.10 | ±0.38 | the two theories; the potential against DFT |
| Cp (J/(K mol of atoms)) | 23.01 | ±0.19 | the expansion's bar |
| Vibrational entropy (J/(K mol of atoms)) | 36.00 | ±0.38 | the potential against DFT |
| Static bulk modulus (GPa) | 16.0 | ±0.5 | the potential against DFT |
| Bulk modulus, quasi-harmonic over volume (GPa) | 16.8 | ±0.6 | the fit's range; the potential against DFT |
| Cp (J/(g K)) | 0.226 | ±0.002 | the expansion's bar |
| Debye temperature of the hot limit, from the mean square frequency (K) | 496 | not calculated | nothing |

The linear expansion of S1 at 300 K, to first order and in 10⁻⁶/K, is:

| Run | Along a | Along b | Along c | Least principal value | Middle | Greatest |
| --- | --- | --- | --- | --- | --- | --- |
| Main | −8.7 | −46.2 | 47.0 | −89.6 | −2.4 | 84.1 |

No bar covers anharmonicity beyond the quasi-harmonic level or the functional's error. The test against DFT enters only as overall ratios of the forces in a fixed cell, and strains nothing, so the potential's error can be far over these bars, most of all in the bulk modulus. A repeat of S1 in a supercell of 616 atoms had atoms that moved by 0.37 Å under one sign of the xx strain and 0.08 Å under the other, and so fell into another minimum, so it gives no value, and the results are sensitive to those settings. Even at 100 K the two routes give −11.9 and 18.5 × 10⁻⁶/K for S1, so their difference may be partly numerical. No separate long-range electric term is added to the phonons, so the splitting of longitudinal from transverse optical modes is missing at Γ and rough near it. Values above room temperature assume that the phase survives.




Further known sources of error: the size of the finite steps or strains.